# Growing a film: the amorphous limit and substrates: Ba3Ta4Ga13, polymorph S3

Ba3Ta4Ga13 is treated as an alloy, with no charges.

Five copies of S1, of 100 atoms each, were melted in the learned potential at 3200 K, which is superheated and no melting point, and held there for 8 ps. Each liquid was relaxed as it stood, and also cooled from 2400 to 640 K at 55 K/ps and then relaxed.

To melt it, the crystal was expanded and heated in steps. The slowest element's mean square displacement in each step, as the median of the five, and then in each held liquid over its second half:
```
1200 K  0.29 Å²
1600 K  0.86 Å²
2000 K  2.83 Å²
2500 K  4.93 Å²
3200 K  9.23 Å²
in the liquids: 15.7 13.0 9.4 9.2 10.2 Å²
```

Energies in meV/atom at 0 K. Strongest Bragg peak (S1 has 1.00; above 0.5 not counted as a glass).
```
melt  quench   E - E(S1)  V/V(S1)  Bragg peak
   1  at once     +120.4     1.06        0.13
   2  at once     +133.2     1.05        0.14
   3  at once     +126.7     1.06        0.14
   4  at once     +119.1     1.04        0.17
   5  at once     +136.7     1.06        0.15
   1  cooled       +98.9     1.07        0.14
   2  cooled       +89.1     1.05        0.12
   3  cooled      +106.8     1.05        0.13
   4  cooled      +118.4     1.05        0.16
   5  cooled       +87.4     1.05        0.13
at once: 5 glasses, lowest +119.1, mean +127.2, standard deviation 7.7
cooled: 5 glasses, lowest +87.4, mean +100.1, standard deviation 12.9
```

The samples are small and were cooled in picoseconds, so a real amorphous film would lie lower, and the limit is an upper bound. The standard deviation is between melts, and leaves out the error of the potential. Only lattices were compared, with nothing calculated of the interface or of reactions at it. Matches in large cells often arise by chance.

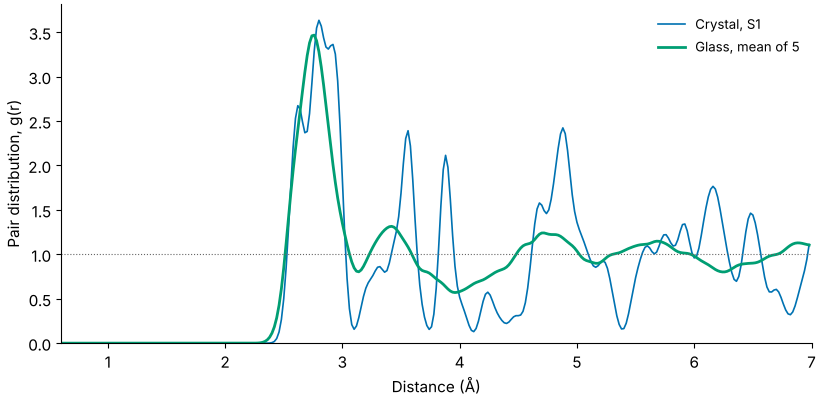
The pair distribution of all atoms in S1 and in the cooled glasses, broadened by 0.05 Å.

Each close polymorph's matches follow. Planes are indexed in the conventional cell on the first line, and a positive strain stretches the film.

```
S3: Cm, a b c 47.786 4.431 8.123, angles 90.0 93.7 90.0, from DFT, at this ordering's positions with shared sites taken as one
substrate  face        film plane  cells, film:substrate  area (Å²)  film's strains (%)
Cu         (1 1 1)     (0 0 1)                      1:19      104.3  +0.11 -1.59
BaF2       (1 1 1)     (2 0 1)                       1:7      115.2  +2.73 -1.61
substrates that match: 2 of 29
```

```
F1-6: Cm, a b c 48.204 4.411 8.144, angles 90.0 98.7 90.0, from DFT
substrate  face        film plane  cells, film:substrate  area (Å²)  film's strains (%)
MgO        (1 1 0)     (1 0 0)                       2:6       74.4  +2.82 +0.66
Cu         (1 1 1)     (0 0 1)                      1:19      104.3  -0.76 -1.14
BaF2       (1 1 1)     (2 0 1)                       1:7      115.2  -0.55 -1.17
substrates that match: 3 of 29
```

```
F2: Pm, a b c 8.024 4.415 24.402, angles 90.0 90.9 90.0, from DFT, at this ordering's positions with shared sites taken as one
substrate  face        film plane  cells, film:substrate  area (Å²)  film's strains (%)
Cu         (1 1 1)     (0 0 1)                      2:13       71.4  +2.82 -2.02
BaF2       (1 1 0)     (1 0 0)                       1:4      107.5  +1.07 -1.24
KCl        (0 0 1)     (1 0 1)                       1:6      116.5  +2.45 -0.20
substrates that match: 3 of 29
```

```
F1-4: Cm, a b c 48.486 4.309 8.225, angles 90.0 92.3 90.0, from DFT
substrate  face        film plane  cells, film:substrate  area (Å²)  film's strains (%)
MgO        (0 0 1)     (1 0 0)                       1:4       35.1  +1.80 -2.84
LiF        (0 0 1)     (1 0 0)                       2:9       71.2  +2.57 -2.11
Cu         (1 1 1)     (0 0 1)                      1:19      104.3  +1.21 -1.34
BaF2       (1 1 1)     (2 0 1)                       1:7      115.2  +2.00 +1.18
substrates that match: 4 of 29
```

```
S2: Amm2, a b c 5.960 7.453 37.615, angles 90.0 90.0 90.0, from DFT
substrate  face        film plane  cells, film:substrate  area (Å²)  film's strains (%)
MgO        (0 0 1)     (0 0 1)                      2:10       87.6  -0.66 -0.70
Au         (1 1 1)     (0 0 1)                      2:12       87.5  +1.13 -2.64
TiO2       (1 1 0)     (0 1 1)                       1:6      114.8  +1.41 -0.96
MgF2       (1 1 0)     (0 1 1)                       1:6      118.1  +1.68 +1.68
substrates that match: 4 of 29
```

```
S6: Cm, a b c 74.337 5.872 3.860, angles 90.0 90.0 90.0, from DFT
substrate  face        film plane  cells, film:substrate  area (Å²)  film's strains (%)
SrTiO3     (0 0 1)     (1 0 0)                       2:3       45.6  +0.95 -0.45
NaCl       (0 0 1)     (1 0 0)                       2:3       46.2  +1.69 +0.27
GaP        (0 0 1)     (1 0 0)                       2:3       44.4  -0.37 -1.75
Si         (0 0 1)     (1 0 0)                       2:3       44.3  -0.45 -1.83
CaF2       (0 0 1)     (1 0 0)                       2:3       43.9  -0.85 -2.23
substrates that match: 5 of 29
```

```
S14: Cm, a b c 11.692 7.632 19.080, angles 90.0 98.8 90.0, from DFT
substrate  face        film plane  cells, film:substrate  area (Å²)  film's strains (%)
GaP        (0 0 1)     (0 0 1)                       2:6       88.8  +0.79 -1.32
Si         (0 0 1)     (0 0 1)                       2:6       88.6  +0.71 -1.40
CaF2       (0 0 1)     (0 0 1)                       2:6       87.9  +0.30 -1.80
SrTiO3     (0 0 1)     (0 0 1)                       2:6       91.1  +2.13 -0.01
NaCl       (0 0 1)     (0 0 1)                       2:6       92.4  +2.87 +0.72
substrates that match: 5 of 29
```

```
S4: Cm, a b c 11.915 7.491 19.661, angles 90.0 107.6 90.0, from DFT
substrates that match: 0 of 29
```

Those substrates' conventional cells, in Å, as relaxed in r²SCAN+rVV10:
```
Cu       Fm-3m     3.561 3.561 3.561
BaF2     Fm-3m     6.166 6.166 6.166
MgO      Fm-3m     4.187 4.187 4.187
KCl      Fm-3m     6.230 6.230 6.230
LiF      Fm-3m     3.977 3.977 3.977
Au       Fm-3m     4.103 4.103 4.103
TiO2     P4_2/mnm  4.583 4.583 2.951
MgF2     P4_2/mnm  4.595 4.595 3.030
SrTiO3   Pm-3m     3.897 3.897 3.897
NaCl     Fm-3m     5.551 5.551 5.551
GaP      F-43m     5.439 5.439 5.439
Si       Fd-3m     5.434 5.434 5.434
CaF2     Fm-3m     5.413 5.413 5.413
```
